# Photoelasticity: ZnCr2CuI2Br8, polymorph F2

The nominal charges in ZnCr2CuI2Br8 are Zn +2, Cr +3, Cu +2, I -1 and Br -1.

## Ordering F2-53 (P1)

It stands for 52% of the polymorph at 300 K. Its modes are its own, so what follows isn't averaged with other orderings.

The modes are from r²SCAN+rVV10 with a Hubbard U of 3.71 eV on Cr and 4.24 eV on Cu, and the response to a field from HSE06, in our DFT code. The log of the vibrations tells of the spins and the U.

A strain changes the refractive indices. The photoelastic tensor p is the slope of the inverse of ε∞ against the strain.

The relaxed cell was strained in each of the six ways, in both senses, with the atoms held at their fractional places. The stress in GPa, positive in tension, and the forces in eV/Å are from r²SCAN+rVV10 with a Hubbard U of 3.71 eV on Cr and 4.24 eV on Cu on a mesh of 5×4×3 k-points. ε∞ is from HSE06 on a mesh of 3×2×2. Shears are engineering strains, and tensors are listed as xx, yy, zz, yz, xz and xy. Our DFT code returned:

```
strain xx +1%
stress 0.7942 0.2759 0.2092 -0.0535 0.0072 -0.1121
ε∞ 4.230549 4.506019 5.107327 0.027274 0.049670 -0.409349
Cu1 -0.01287 -0.00315 -0.00157
Cu2 0.00961 0.00233 -0.00223
Cr1 -0.00098 0.00223 0.00611
Cr2 -0.01209 -0.00033 -0.00350
Cr3 -0.00459 0.00460 -0.00201
Cr4 0.00903 0.00055 0.00160
Zn1 0.03705 0.05109 -0.04243
Zn2 -0.04538 -0.04516 0.03961
Br1 0.00281 -0.02203 -0.02174
Br2 -0.11976 0.00321 -0.00592
Br3 0.12862 -0.00667 0.00625
Br4 -0.00498 0.01670 0.02131
Br5 -0.11016 0.01633 -0.03229
Br6 -0.12312 -0.01642 0.04036
Br7 0.11492 -0.00140 0.00568
Br8 0.03109 0.02491 -0.01402
Br9 -0.10208 0.00999 -0.00489
Br10 -0.07668 0.03471 -0.01054
Br11 0.06513 -0.04689 0.03380
Br12 0.11491 -0.02005 0.03350
Br13 -0.03049 -0.02498 0.01604
Br14 -0.12884 0.00594 -0.00674
Br15 -0.04916 0.05316 -0.03298
Br16 0.10500 -0.00938 0.01042
I1 -0.08871 0.03415 0.01429
I2 0.12325 0.00695 -0.04364
I3 0.09935 -0.03824 -0.01621
I4 0.06911 -0.03217 0.01175

strain xx -1%
stress -0.8611 -0.2924 -0.2246 0.0611 -0.0097 0.1317
ε∞ 4.237772 4.545482 5.195898 0.046123 0.024479 -0.395937
Cu1 0.01319 0.00050 -0.00003
Cu2 -0.00986 -0.00147 -0.00258
Cr1 -0.00049 -0.00213 -0.00431
Cr2 0.01622 -0.00088 0.00477
Cr3 0.00269 -0.00229 0.00048
Cr4 -0.01150 -0.00057 -0.00407
Zn1 -0.04438 -0.05915 0.05162
Zn2 0.05566 0.05095 -0.04930
Br1 -0.00303 0.02220 0.02528
Br2 0.12748 -0.00727 0.00853
Br3 -0.13885 0.01115 -0.00599
Br4 0.00506 -0.01239 -0.01992
Br5 0.11988 -0.02111 0.03612
Br6 0.13087 0.01746 -0.04618
Br7 -0.12317 0.00539 -0.00715
Br8 -0.03147 -0.02637 0.01367
Br9 0.10749 -0.01266 0.00607
Br10 0.07997 -0.03789 0.01160
Br11 -0.06939 0.05135 -0.03622
Br12 -0.12357 0.02331 -0.03889
Br13 0.03025 0.02644 -0.01557
Br14 0.13900 -0.01060 0.00687
Br15 0.05179 -0.05655 0.03581
Br16 -0.11113 0.01095 -0.01009
I1 0.09658 -0.03643 -0.01257
I2 -0.13087 -0.00769 0.05094
I3 -0.10748 0.04214 0.01355
I4 -0.07090 0.03361 -0.01245

strain yy +1%
stress 0.2737 0.7464 0.1936 -0.0627 0.0086 0.0421
ε∞ 4.210057 4.523969 5.114212 0.036638 0.034263 -0.403133
Cu1 0.00515 -0.00390 0.01497
Cu2 -0.00376 -0.00092 -0.01855
Cr1 0.00086 0.00091 0.00258
Cr2 0.01808 -0.00304 0.01646
Cr3 -0.00171 0.00212 -0.00162
Cr4 -0.01635 0.00514 -0.01958
Zn1 -0.05923 -0.06491 0.03914
Zn2 0.07387 0.06283 -0.03165
Br1 -0.02403 -0.13085 -0.00422
Br2 -0.05377 -0.05102 0.00866
Br3 0.05372 0.04568 -0.01183
Br4 0.01734 0.13750 0.00033
Br5 -0.02775 -0.01335 -0.02053
Br6 -0.00667 -0.02340 -0.00393
Br7 0.05044 0.05160 -0.00872
Br8 0.03418 0.05841 -0.02447
Br9 -0.05953 -0.07376 0.00593
Br10 -0.02347 0.02618 0.01090
Br11 0.03319 -0.01432 0.03314
Br12 0.02624 0.01242 0.01992
Br13 -0.03589 -0.05996 0.02158
Br14 -0.05299 -0.04511 0.01127
Br15 -0.03372 0.01603 -0.03245
Br16 0.05946 0.07031 -0.00438
I1 -0.01976 0.02690 0.01571
I2 0.00185 0.01938 0.00485
I3 0.02119 -0.02505 -0.01758
I4 0.02308 -0.02583 -0.00596

strain yy -1%
stress -0.2945 -0.8006 -0.2101 0.0744 -0.0076 -0.0525
ε∞ 4.256978 4.528708 5.188380 0.036228 0.040270 -0.401612
Cu1 -0.00664 0.00250 -0.01766
Cu2 0.00405 0.00091 0.01469
Cr1 -0.00246 -0.00078 -0.00079
Cr2 -0.01743 0.00276 -0.01672
Cr3 -0.00027 0.00058 0.00000
Cr4 0.01651 -0.00585 0.01922
Zn1 0.06275 0.07266 -0.04058
Zn2 -0.07760 -0.07177 0.03140
Br1 0.02789 0.14141 0.00531
Br2 0.05784 0.05524 -0.00846
Br3 -0.05939 -0.05025 0.01461
Br4 -0.02014 -0.14450 0.00407
Br5 0.02870 0.01382 0.02232
Br6 0.00423 0.02430 0.00372
Br7 -0.05507 -0.05580 0.00935
Br8 -0.03723 -0.06449 0.02542
Br9 0.06307 0.08200 -0.00719
Br10 0.02090 -0.02609 -0.01236
Br11 -0.03524 0.01402 -0.03494
Br12 -0.02555 -0.01464 -0.02341
Br13 0.03861 0.06581 -0.02218
Br14 0.05870 0.04953 -0.01357
Br15 0.03609 -0.01438 0.03490
Br16 -0.06295 -0.07948 0.00773
I1 0.02036 -0.02672 -0.01570
I2 0.00116 -0.02088 -0.00325
I3 -0.02090 0.02554 0.01660
I4 -0.01997 0.02455 0.00745

strain zz +1%
stress 0.2105 0.1990 0.8247 0.1027 -0.0082 -0.0254
ε∞ 4.210890 4.504056 5.178616 0.035923 0.045655 -0.398456
Cu1 -0.00450 -0.01044 -0.01488
Cu2 0.00904 0.00737 0.02005
Cr1 -0.00230 -0.00123 -0.00057
Cr2 -0.00015 0.00926 -0.01969
Cr3 -0.00005 -0.00118 -0.00418
Cr4 0.00323 -0.00993 0.01211
Zn1 0.00700 0.02434 0.03407
Zn2 0.00473 -0.02609 -0.03978
Br1 -0.00748 -0.01434 -0.07129
Br2 -0.01452 -0.00882 0.00481
Br3 0.01357 0.00643 0.00357
Br4 0.00561 0.02119 0.06368
Br5 -0.02759 -0.03126 -0.08057
Br6 -0.03476 -0.01801 -0.07781
Br7 0.01477 0.00979 -0.00518
Br8 0.01448 -0.01052 -0.12656
Br9 -0.02967 0.00401 -0.00500
Br10 -0.04568 0.04138 0.09422
Br11 0.02054 0.00414 0.12754
Br12 0.02583 0.03293 0.08591
Br13 -0.01792 0.00555 0.11518
Br14 -0.01539 -0.00628 -0.00300
Br15 -0.02004 -0.00426 -0.12757
Br16 0.03839 -0.00361 0.01372
I1 -0.01233 0.01452 0.06528
I2 0.02054 0.01285 0.08765
I3 0.01193 -0.01202 -0.06179
I4 0.04272 -0.03577 -0.08993

strain zz -1%
stress -0.2234 -0.2046 -0.9199 -0.1233 0.0130 0.0307
ε∞ 4.256269 4.546723 5.126814 0.037758 0.028942 -0.406124
Cu1 0.00361 0.00846 0.01549
Cu2 -0.00874 -0.00683 -0.02709
Cr1 0.00102 0.00127 0.00254
Cr2 0.00233 -0.01059 0.02377
Cr3 -0.00182 0.00407 0.00265
Cr4 -0.00479 0.01079 -0.01616
Zn1 -0.00952 -0.03116 -0.03972
Zn2 -0.00134 0.03151 0.04424
Br1 0.00757 0.01641 0.08327
Br2 0.01469 0.00807 -0.00364
Br3 -0.01537 -0.00552 -0.00311
Br4 -0.00502 -0.01939 -0.07020
Br5 0.02787 0.03427 0.09094
Br6 0.03299 0.02056 0.09028
Br7 -0.01576 -0.00900 0.00463
Br8 -0.01467 0.01448 0.13866
Br9 0.02932 -0.00426 0.00522
Br10 0.04500 -0.04481 -0.10878
Br11 -0.02046 -0.00662 -0.14047
Br12 -0.02482 -0.03796 -0.09751
Br13 0.01789 -0.00943 -0.12635
Br14 0.01749 0.00540 0.00272
Br15 0.01990 0.00794 0.14133
Br16 -0.03895 0.00267 -0.01254
I1 0.01264 -0.01497 -0.07408
I2 -0.01791 -0.01596 -0.09867
I3 -0.01220 0.01363 0.06904
I4 -0.04096 0.03695 0.10349

strain yz +2%
stress -0.1202 -0.1454 0.2088 0.4182 -0.0309 0.0048
ε∞ 4.231037 4.531028 5.145959 0.066834 0.036910 -0.406395
Cu1 0.00038 0.00376 -0.01066
Cu2 -0.00302 -0.00259 0.00760
Cr1 -0.00080 -0.00336 -0.00090
Cr2 0.01069 0.03200 0.01633
Cr3 0.00081 -0.00105 -0.00570
Cr4 -0.00539 -0.03319 -0.01647
Zn1 0.03271 0.04711 0.03735
Zn2 -0.03605 -0.03522 -0.04608
Br1 0.02511 0.01312 -0.02637
Br2 0.02830 0.02008 -0.02306
Br3 -0.02277 -0.03169 0.01272
Br4 -0.02185 -0.02021 0.03971
Br5 0.00542 -0.03091 -0.03651
Br6 0.01480 -0.02772 -0.03814
Br7 -0.02770 -0.02084 0.02584
Br8 -0.01804 -0.07517 -0.01303
Br9 0.01398 0.03077 -0.02841
Br10 0.00142 0.04856 0.07165
Br11 -0.03650 0.08889 0.02487
Br12 -0.00839 0.03132 0.04129
Br13 0.01844 0.06689 0.00420
Br14 0.02577 0.03031 -0.01418
Br15 0.03626 -0.08526 -0.02222
Br16 -0.01886 -0.03136 0.02989
I1 0.00090 0.00877 0.02589
I2 -0.01471 0.03038 0.03063
I3 0.00015 -0.01212 -0.02830
I4 -0.00104 -0.04126 -0.05794

strain yz -2%
stress 0.1085 0.1278 -0.2418 -0.4313 0.0344 -0.0075
ε∞ 4.236523 4.522141 5.159546 0.007181 0.037385 -0.397782
Cu1 -0.00085 -0.00647 0.00773
Cu2 0.00263 0.00359 -0.01149
Cr1 -0.00061 0.00328 0.00243
Cr2 -0.00858 -0.03420 -0.01950
Cr3 -0.00293 0.00371 0.00432
Cr4 0.00403 0.03522 0.01911
Zn1 -0.03219 -0.04976 -0.04212
Zn2 0.03675 0.03871 0.04966
Br1 -0.02612 -0.00963 0.03306
Br2 -0.02581 -0.01921 0.02391
Br3 0.01845 0.03071 -0.00976
Br4 0.02278 0.01795 -0.04102
Br5 -0.00518 0.03212 0.04156
Br6 -0.01781 0.02934 0.04361
Br7 0.02467 0.02005 -0.02553
Br8 0.01592 0.07571 0.01839
Br9 -0.01235 -0.02738 0.02826
Br10 -0.00274 -0.05022 -0.07802
Br11 0.03596 -0.09004 -0.03062
Br12 0.00927 -0.03485 -0.04887
Br13 -0.01688 -0.06785 -0.00942
Br14 -0.02208 -0.02969 0.01183
Br15 -0.03525 0.08813 0.02829
Br16 0.01737 0.02749 -0.02762
I1 0.00064 -0.00836 -0.02913
I2 0.01842 -0.03145 -0.03449
I3 -0.00094 0.01276 0.03102
I4 0.00345 0.04034 0.06444

strain xz +2%
stress 0.0072 0.0137 -0.0362 -0.0320 0.4386 -0.1129
ε∞ 4.260260 4.525053 5.208308 0.036193 0.040414 -0.413520
Cu1 -0.00775 0.00160 0.00255
Cu2 0.01211 -0.00520 -0.00151
Cr1 -0.00399 0.00034 -0.00705
Cr2 -0.01063 0.00737 -0.01028
Cr3 -0.00592 -0.00036 -0.00173
Cr4 0.00745 -0.00650 0.00343
Zn1 -0.12711 0.03531 0.03334
Zn2 0.12412 -0.04042 -0.02581
Br1 -0.02321 0.02748 -0.01122
Br2 -0.00834 0.02552 -0.05326
Br3 0.01140 -0.02141 0.05566
Br4 0.01983 -0.02621 0.00849
Br5 -0.06162 0.00463 -0.05880
Br6 0.07897 0.01813 -0.06940
Br7 0.00440 -0.02425 0.05354
Br8 -0.04974 -0.01453 0.04590
Br9 0.00380 0.01408 -0.05113
Br10 0.00805 0.00807 -0.05340
Br11 0.09422 -0.04060 0.02783
Br12 0.06729 -0.00795 0.05916
Br13 0.04724 0.01564 -0.04976
Br14 -0.01071 0.02316 -0.05812
Br15 -0.09256 0.04322 -0.02492
Br16 -0.00010 -0.01733 0.06200
I1 -0.00315 0.00286 -0.04357
I2 -0.07895 -0.01431 0.05595
I3 0.00134 0.00262 0.05520
I4 0.00359 -0.01095 0.05688

strain xz -2%
stress -0.0263 -0.0189 0.0054 0.0334 -0.4401 0.1241
ε∞ 4.209662 4.527021 5.105734 0.038914 0.032360 -0.392262
Cu1 0.00779 -0.00446 -0.00442
Cu2 -0.01278 0.00661 -0.00410
Cr1 0.00261 -0.00059 0.00841
Cr2 0.01469 -0.00923 0.01058
Cr3 0.00391 0.00208 -0.00005
Cr4 -0.01092 0.00810 -0.00503
Zn1 0.11839 -0.04246 -0.02840
Zn2 -0.11506 0.04554 0.02131
Br1 0.02265 -0.02699 0.01883
Br2 0.00949 -0.02709 0.05502
Br3 -0.01484 0.02376 -0.05608
Br4 -0.01810 0.02912 -0.01124
Br5 0.06400 -0.00718 0.06300
Br6 -0.07149 -0.01668 0.06839
Br7 -0.00607 0.02581 -0.05459
Br8 0.05041 0.01338 -0.04406
Br9 -0.00296 -0.01545 0.05088
Br10 -0.00772 -0.00983 0.05346
Br11 -0.09744 0.04288 -0.03115
Br12 -0.06863 0.00924 -0.06517
Br13 -0.04864 -0.01485 0.04757
Br14 0.01415 -0.02530 0.05885
Br15 0.09570 -0.04427 0.02956
Br16 -0.00241 0.01872 -0.06098
I1 0.00618 -0.00343 0.04188
I2 0.07310 0.01287 -0.05337
I3 -0.00402 -0.00052 -0.05298
I4 -0.00199 0.01022 -0.05613

strain xy +2%
stress -0.2736 0.0727 -0.0643 0.0129 -0.1199 0.6216
ε∞ 4.214398 4.512912 5.151483 0.039156 0.025502 -0.377958
Cu1 0.01750 0.00778 0.01351
Cu2 -0.01979 -0.00541 -0.01896
Cr1 -0.00013 0.00337 0.00175
Cr2 0.01901 0.02779 0.01169
Cr3 0.00413 -0.00488 0.00075
Cr4 -0.00943 -0.02680 -0.01145
Zn1 0.10712 -0.12763 0.03608
Zn2 -0.08946 0.15388 -0.04264
Br1 -0.04998 -0.06021 0.03525
Br2 0.00523 -0.13555 0.02694
Br3 -0.02565 0.14139 -0.02012
Br4 0.03531 0.04932 -0.03105
Br5 0.06560 -0.06161 0.01427
Br6 -0.03951 -0.01200 0.01444
Br7 -0.00433 0.13039 -0.02744
Br8 0.05476 0.08146 -0.01293
Br9 -0.00363 -0.12044 0.01412
Br10 0.07987 -0.04078 0.01214
Br11 -0.09920 0.06662 -0.04218
Br12 -0.07134 0.05712 -0.01863
Br13 -0.06063 -0.08496 0.01204
Br14 0.02555 -0.13978 0.02433
Br15 0.10930 -0.06926 0.04414
Br16 0.00695 0.11972 -0.02088
I1 0.08242 -0.06046 -0.01297
I2 0.02463 0.00657 -0.01091
I3 -0.09301 0.06416 0.01388
I4 -0.07131 0.04021 -0.00516

strain xy -2%
stress 0.2139 -0.1165 0.0478 0.0010 0.1174 -0.6126
ε∞ 4.254770 4.541386 5.153236 0.034251 0.048013 -0.427296
Cu1 -0.01913 -0.00841 -0.01585
Cu2 0.01975 0.00509 0.01448
Cr1 -0.00153 -0.00328 0.00009
Cr2 -0.01935 -0.02699 -0.01151
Cr3 -0.00627 0.00708 -0.00224
Cr4 0.01146 0.02449 0.01024
Zn1 -0.09906 0.12402 -0.03171
Zn2 0.08105 -0.15242 0.03769
Br1 0.04906 0.06778 -0.03186
Br2 0.00883 0.13745 -0.02651
Br3 0.00844 -0.14281 0.02313
Br4 -0.03329 -0.05093 0.03291
Br5 -0.05788 0.05768 -0.01178
Br6 0.03710 0.01303 -0.01446
Br7 -0.01016 -0.13210 0.02804
Br8 -0.05982 -0.09013 0.01473
Br9 0.01499 0.12388 -0.01531
Br10 -0.07393 0.03739 -0.01138
Br11 0.09006 -0.06153 0.03717
Br12 0.06479 -0.05442 0.01430
Br13 0.06515 0.09387 -0.01370
Br14 -0.00844 0.14091 -0.02672
Br15 -0.10038 0.06466 -0.03829
Br16 -0.01770 -0.12497 0.02411
I1 -0.07454 0.05677 0.01267
I2 -0.02098 -0.00835 0.01184
I3 0.08467 -0.05929 -0.01505
I4 0.06711 -0.03847 0.00497
```

For the strain xx, ε∞ xx has the slope (4.230549 − 4.237772)/0.02 = -0.3611. The slope of the inverse is −ε∞⁻¹ (slope) ε∞⁻¹. Here and for the indices, ε∞ is the unstrained one of the permittivity's run, from a mesh of 4×3×3, whose xx, yy, zz, yz, xz and xy are 4.2557, 4.5676, 5.2254, 0.0498, 0.0123, -0.4138. With the light's pairs xx, yy, zz, yz, xz and xy as rows and the strains as columns, and averaged over the symmetry, p with the atoms held is:

```
 0.028   0.133   0.125   0.010  -0.066   0.044
 0.102   0.013   0.101  -0.007   0.007   0.024
 0.162   0.136  -0.095   0.014  -0.094   0.002
 0.032  -0.001   0.001  -0.063   0.003  -0.003
-0.054   0.013  -0.037  -0.006  -0.009   0.025
 0.047   0.017   0.002   0.011   0.022  -0.057
```

The strain's forces shift the atoms by the inverse of the force constants times those forces, and the Raman tensors turn the shifts into a further change of ε∞, 4π/V times their product. That adds:

```
 0.322   0.133   0.156  -0.013  -0.020  -0.049
 0.125   0.144   0.106   0.008   0.008   0.002
 0.191   0.065   0.331   0.028  -0.080  -0.069
-0.003   0.035   0.060   0.036  -0.027  -0.004
-0.031  -0.018  -0.018   0.006   0.100   0.023
 0.001   0.057   0.027  -0.010  -0.004   0.066
```

So the whole tensor is:

```
 0.351   0.266   0.280  -0.003  -0.085  -0.004
 0.227   0.158   0.207   0.001   0.015   0.026
 0.353   0.201   0.236   0.042  -0.174  -0.068
 0.028   0.034   0.060  -0.027  -0.024  -0.007
-0.085  -0.006  -0.056   0.000   0.092   0.049
 0.048   0.074   0.029   0.001   0.018   0.009
```

The strain xx was repeated from a mesh of 4×3×3, which returned these values of ε∞ for its two senses:

```
4.252540 4.549003 5.180010 0.039463 0.025906 -0.420926
4.261989 4.588379 5.273845 0.060030 -0.001228 -0.407886
```

Its largest entry is p₃₁ = 0.353. The tests of the frequencies move the ions' part by up to 0.0007, and an error of 7% in every Raman tensor, half of the largest change that the finer mesh made in a tensor's square, by up to 0.0247. That repeat moves its column by up to 0.0096. In quadrature, and rounded up, that is ±0.027. The cutoff and the size of the strains weren't tested.

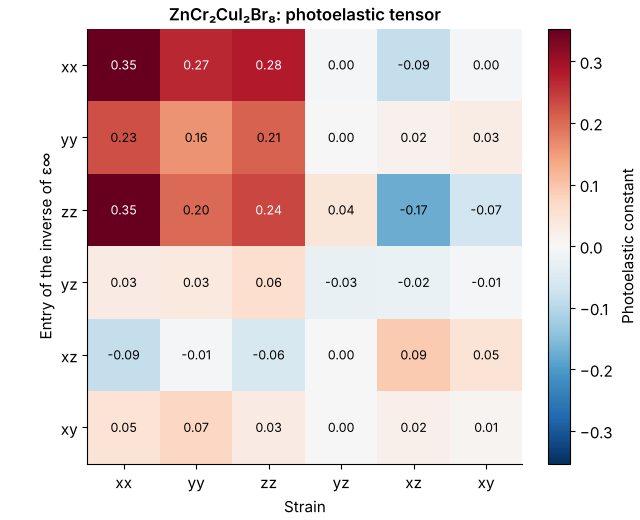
The photoelastic constants of ordering F2-53 (P1), with the atoms free: the change of each entry of the inverse of ε∞ for each strain.

The same stresses and forces give the elastic constants in GPa, with the atoms free:

```
19.6  11.1  11.8   0.2  -1.7   0.5
11.1  44.3  11.7  -3.8   2.9  -4.0
11.8  11.7  29.8   2.2  -1.6  -1.5
 0.2  -3.8   2.2  10.7  -2.1   4.3
-1.7   2.9  -1.6  -2.1  10.0  -0.5
 0.5  -4.0  -1.5   4.3  -0.5   8.2
```

Their inverse gives the strains for a pressure of 1 GPa as -3.6172, -0.9206, -1.6459, 0.2286, -0.5936, -0.6946%. Through p, ε∞ then changes by 0.33920, 0.27100 and 0.46265 along x, y and z, and over 2n that is 0.08221, 0.06340 and 0.10120 in the index for each GPa.

Sound bends light in proportion to n⁶p²/ρv³. The density ρ is 4623 kg/m³, and the speed v of a compression along each axis, taken as √(C/ρ) with that axis's own constant, is 2061, 3094 and 2537 m/s. With the light's polarisation as rows and the sound's direction as columns, the figures in 10⁻¹⁵ s³/kg are:

```
234.19   39.76   80.33
121.11   17.33   54.15
439.64   42.03  105.67
```

That leaves out the coupling to shear waves along an axis of low symmetry.

The error bars are numerical, and rounded up. They leave out the functional's own error, which is usually the larger, and all effects of temperature.

These are this log's own runs. The modes and the unstrained crystal's tensors are from those of the earlier logs, whose wall times name their builds.

```
Our DFT code, r²SCAN+rVV10+U with spin, the stress and forces of a strained cell: 28 atoms (P1 at rest), 5×4×3 k-points, 500 eV, 52 s (median of 12 runs) on one NVIDIA H100 GPU
Our DFT code, HSE06 with spin, ε∞ of a strained cell: 28 atoms (P1 at rest), 3×2×2 k-points, 500 eV, 4.9 min (median of 12 runs) on one NVIDIA H100 GPU
Our DFT code, HSE06 with spin, ε∞ of a strained cell, from a finer mesh: 28 atoms (P1 at rest), 4×3×3 k-points, 500 eV, 14.9 min (median of 2 runs) on one NVIDIA H100 GPU
```
